# The orderings of Mn2Zn3Cu2Ni2Cl18 on framework F1

The nominal charges in Mn2Zn3Cu2Ni2Cl18 are Mn +2, Zn +2, Cu +2, Ni +2 and Cl -1. This lists ways in which its elements can be arranged on one framework, each relaxed, atoms and cell together. These energies come from a learned interatomic potential, not from DFT, and are for static structures at zero pressure.

Framework F1 was taken from state S1. In its cell of 54 atoms, Mn, Ni, Cu and Zn share sites, which gives 643242600 arrangements. With the shared sites taken as alike it has space group P-3m1, and 36 symmetry operations map the cell on itself. 4780 distinct ones were relaxed. A lattice cluster expansion proposed most of them, by importance sampling, but every energy is the potential's own.

The mean cell, in Å and degrees: a 6.800, b 9.134, c 18.381, α 90.4, β 90.8, γ 97.2
Its other atoms, in fractional coordinates:
Cl 0.683 0.915 0.389
Cl 0.812 0.588 0.109
Cl 0.646 0.423 0.278
Cl 0.834 0.079 0.224
Cl 0.995 0.241 0.055
Cl 0.498 0.259 0.445
Cl 0.018 0.251 0.390
Cl 0.144 0.923 0.111
Cl 0.980 0.755 0.276
Cl 0.165 0.414 0.223
Cl 0.329 0.577 0.056
Cl 0.831 0.594 0.445
Cl 0.350 0.584 0.391
Cl 0.480 0.258 0.111
Cl 0.315 0.089 0.278
Cl 0.501 0.745 0.222
Cl 0.663 0.907 0.056
Cl 0.163 0.926 0.443
Cl 0.169 0.411 0.888
Cl 0.338 0.095 0.611
Cl 0.164 0.926 0.778
Cl 0.346 0.577 0.723
Cl 0.523 0.748 0.557
Cl 0.988 0.761 0.944
Cl 0.505 0.743 0.889
Cl 0.671 0.429 0.611
Cl 0.497 0.261 0.778
Cl 0.681 0.911 0.722
Cl 0.857 0.079 0.555
Cl 0.322 0.093 0.944
Cl 0.837 0.077 0.889
Cl 0.006 0.762 0.611
Cl 0.829 0.594 0.777
Cl 0.013 0.242 0.721
Cl 0.188 0.414 0.556
Cl 0.654 0.428 0.944
The shared sites:
1 0.665 0.670 0.334
2 0.998 0.003 0.333
3 0.331 0.337 0.334
4 0.179 0.170 0.500
5 0.992 0.001 0.000
6 0.488 0.502 0.166
7 0.323 0.335 0.000
8 0.012 0.001 0.666
9 0.343 0.336 0.667
10 0.167 0.168 0.833
11 0.500 0.503 0.833
12 0.833 0.835 0.833
13 0.822 0.834 0.166
14 0.154 0.168 0.167
15 0.845 0.836 0.500
16 0.511 0.503 0.501
17 0.677 0.670 0.667
18 0.658 0.668 0.000

Each line gives the elements on the shared sites in that order, the space group before relaxing if it isn't P1, the number of arrangements that symmetry makes the same as this one, the relaxed volume in Å³/atom, and the energy in meV per atom above the lowest state of Mn2Zn3Cu2Ni2Cl18 that the search found. These are the 100 lowest of the 4780, in no order.

Cu Cu Cu Ni Zn Zn Zn Zn Zn Mn Mn Zn Ni Mn Cu Ni Ni Mn, ×36, 20.98, +0.4
Ni Ni Zn Ni Zn Cu Ni Mn Zn Zn Mn Mn Cu Cu Zn Zn Mn Cu, ×36, 20.99, +0.3
Zn Zn Ni Cu Mn Mn Zn Cu Cu Ni Zn Ni Mn Zn Ni Zn Cu Mn, ×36, 20.98, +0.3
Mn Mn Mn Mn Zn Ni Ni Ni Cu Cu Cu Cu Zn Zn Zn Ni Zn Zn, ×36, 20.97, +0.2
Mn Zn Mn Mn Cu Zn Cu Ni Zn Ni Cu Ni Zn Mn Zn Ni Zn Cu, ×36, 20.97, +0.3
Mn Mn Mn Mn Ni Ni Zn Ni Cu Cu Cu Cu Zn Zn Zn Ni Zn Zn, ×36, 20.98, +0.2
Zn Mn Mn Mn Ni Ni Ni Ni Cu Cu Cu Cu Zn Zn Zn Mn Zn Zn, ×36, 20.98, +0.1
Cu Cu Cu Zn Ni Ni Ni Mn Mn Zn Mn Zn Cu Ni Zn Zn Mn Zn, ×36, 20.98, +0.3
Zn Ni Ni Cu Mn Zn Mn Zn Cu Zn Zn Ni Zn Mn Cu Cu Ni Mn, ×36, 20.98, +0.3
Zn Mn Mn Zn Cu Zn Cu Zn Ni Ni Cu Ni Mn Zn Zn Mn Ni Cu, ×36, 20.97, +0.4
Mn Mn Mn Mn Ni Ni Ni Zn Cu Cu Cu Cu Zn Zn Ni Zn Zn Zn, ×36, 20.98, +0.3
Mn Mn Mn Zn Zn Ni Ni Zn Zn Cu Cu Cu Ni Zn Zn Mn Cu Ni, ×36, 20.98, +0.3
Zn Mn Mn Mn Ni Ni Ni Ni Cu Cu Cu Cu Zn Zn Mn Zn Zn Zn, ×36, 20.98, +0.1
Ni Zn Zn Cu Mn Zn Zn Cu Cu Ni Mn Zn Mn Zn Ni Ni Cu Mn, ×36, 20.98, +0.2
Mn Mn Mn Zn Cu Zn Cu Zn Zn Ni Ni Ni Cu Zn Zn Mn Ni Cu, ×36, 20.99, +0.4
Mn Mn Mn Zn Zn Zn Zn Cu Ni Cu Cu Cu Zn Zn Mn Ni Ni Ni, ×36, 20.96, +0.2
Mn Mn Mn Mn Ni Zn Ni Ni Cu Cu Cu Cu Zn Zn Ni Zn Zn Zn, ×36, 20.97, +0.1
Mn Zn Mn Mn Ni Ni Ni Ni Cu Cu Cu Cu Mn Zn Zn Zn Zn Zn, ×36, 20.97, +0.2
Mn Mn Mn Mn Zn Ni Ni Ni Cu Cu Cu Cu Zn Zn Zn Zn Ni Zn, ×36, 20.96, +0.2
Mn Mn Mn Mn Ni Ni Zn Ni Cu Cu Cu Cu Zn Zn Zn Zn Ni Zn, ×36, 20.97, +0.1
Zn Zn Mn Mn Ni Ni Zn Cu Zn Cu Cu Cu Zn Ni Mn Mn Zn Ni, ×36, 20.98, +0.3
Cu Ni Ni Cu Zn Zn Ni Zn Zn Mn Mn Mn Zn Ni Cu Cu Mn Zn, ×36, 20.98, +0.4
Mn Mn Mn Mn Ni Ni Zn Ni Cu Cu Cu Cu Ni Zn Zn Zn Zn Zn, ×36, 20.98, +0.3
Ni Zn Zn Mn Cu Ni Cu Zn Mn Ni Ni Zn Zn Cu Mn Zn Mn Cu, ×36, 20.98, +0.3
Zn Mn Mn Mn Ni Ni Ni Ni Cu Cu Cu Cu Zn Mn Zn Zn Zn Zn, ×36, 20.98, +0.3
Mn Mn Mn Mn Zn Ni Ni Ni Cu Cu Cu Cu Ni Zn Zn Zn Zn Zn, ×36, 20.98, +0.3
Mn Mn Zn Mn Ni Ni Ni Ni Cu Cu Cu Cu Mn Zn Zn Zn Zn Zn, ×36, 20.98, +0.2
Zn Ni Ni Cu Zn Ni Zn Zn Cu Mn Mn Mn Ni Zn Cu Cu Zn Mn, ×36, 20.99, +0.3
Zn Ni Zn Zn Ni Cu Ni Mn Mn Zn Ni Zn Cu Cu Mn Zn Mn Cu, ×36, 20.98, +0.3
Mn Mn Mn Mn Ni Ni Ni Zn Cu Cu Cu Cu Zn Zn Zn Zn Zn Ni, ×36, 20.98, +0.2
Mn Mn Mn Ni Ni Zn Zn Zn Zn Cu Cu Cu Zn Ni Zn Mn Ni Cu, ×36, 20.98, +0.3
Zn Zn Zn Mn Cu Cu Zn Mn Zn Ni Ni Zn Cu Cu Mn Mn Ni Ni, ×36, 20.99, +0.3
Ni Zn Zn Zn Zn Mn Zn Cu Cu Ni Cu Zn Mn Mn Ni Ni Cu Mn, ×36, 20.97, +0.4
Mn Mn Zn Mn Ni Ni Ni Zn Cu Cu Cu Cu Zn Zn Mn Zn Zn Ni, ×36, 20.98, +0.3
Mn Mn Mn Mn Ni Zn Ni Ni Cu Cu Cu Cu Zn Zn Zn Zn Zn Ni, ×36, 20.97, +0.1
Mn Ni Zn Zn Ni Mn Zn Cu Cu Zn Ni Zn Mn Zn Cu Ni Cu Mn, ×36, 21.00, +0.3
Mn Mn Zn Zn Ni Mn Zn Cu Ni Cu Cu Cu Zn Mn Ni Ni Zn Zn, ×36, 20.97, +0.4
Mn Mn Mn Mn Cu Ni Ni Ni Ni Cu Cu Cu Zn Zn Zn Zn Zn Zn, ×36, 20.97, +0.2
Mn Mn Mn Zn Ni Ni Ni Ni Cu Cu Cu Cu Mn Zn Zn Zn Zn Zn, ×36, 20.97, +0.1
Mn Mn Mn Mn Ni Ni Zn Ni Cu Cu Cu Cu Zn Ni Zn Zn Zn Zn, ×36, 20.98, +0.3
Cu Ni Ni Ni Ni Cu Zn Mn Mn Zn Zn Mn Cu Cu Zn Zn Mn Zn, ×36, 20.98, +0.1
Cu Cu Cu Cu Mn Mn Mn Zn Ni Zn Zn Zn Zn Ni Ni Zn Ni Mn, ×36, 20.99, +0.3
Ni Zn Mn Mn Ni Zn Ni Zn Mn Cu Cu Cu Zn Ni Mn Zn Zn Cu, ×36, 20.97, +0.3
Mn Mn Mn Ni Cu Mn Ni Zn Ni Cu Cu Cu Zn Zn Zn Zn Ni Zn, ×36, 20.98, +0.3
Mn Mn Mn Mn Ni Ni Ni Ni Zn Cu Cu Cu Zn Zn Zn Zn Zn Cu, ×36, 20.95, +0.2
Mn Mn Mn Mn Zn Ni Ni Ni Cu Cu Cu Cu Zn Ni Zn Zn Zn Zn, ×36, 20.98, +0.4
Mn Mn Mn Ni Ni Mn Ni Ni Cu Cu Cu Cu Zn Zn Zn Zn Zn Zn, ×36, 20.98, +0.3
Mn Mn Mn Mn Ni Zn Ni Ni Cu Cu Cu Cu Zn Zn Zn Ni Zn Zn, ×36, 20.97, +0.1
Zn Mn Mn Mn Ni Ni Ni Ni Cu Cu Cu Cu Mn Zn Zn Zn Zn Zn, ×36, 20.97, +0.2
Mn Mn Ni Zn Ni Ni Ni Zn Zn Cu Cu Cu Zn Zn Mn Mn Zn Cu, ×36, 20.97, +0.4
Mn Mn Zn Mn Ni Ni Ni Ni Cu Cu Cu Cu Zn Mn Zn Zn Zn Zn, ×36, 20.98, +0.2
Mn Mn Mn Mn Ni Ni Ni Zn Cu Cu Cu Cu Zn Zn Zn Zn Ni Zn, ×36, 20.97, +0.2
Mn Mn Ni Mn Ni Mn Ni Ni Cu Cu Cu Cu Zn Zn Zn Zn Zn Zn, ×36, 20.98, +0.4
Ni Zn Ni Cu Mn Ni Zn Zn Zn Mn Ni Mn Zn Zn Cu Cu Cu Mn, ×36, 20.99, +0.3
Cu Cu Cu Zn Ni Ni Zn Zn Zn Mn Mn Mn Cu Ni Zn Ni Mn Zn, ×36, 20.98, +0.4
Mn Zn Zn Ni Zn Mn Ni Cu Ni Cu Cu Cu Mn Mn Zn Zn Ni Zn, ×36, 20.96, +0.3
Mn Mn Mn Mn Ni Ni Zn Ni Cu Cu Cu Cu Zn Zn Ni Zn Zn Zn, ×36, 20.98, +0.2
Mn Zn Mn Mn Ni Ni Ni Ni Cu Cu Cu Cu Zn Zn Mn Zn Zn Zn, ×36, 20.97, +0.1
Ni Zn Zn Ni Zn Mn Mn Cu Cu Zn Ni Zn Zn Mn Ni Cu Cu Mn, ×36, 20.96, +0.3
Mn Mn Mn Zn Cu Zn Cu Ni Ni Ni Ni Cu Zn Zn Mn Zn Zn Cu, ×36, 20.98, +0.1
Mn Mn Mn Mn Zn Ni Ni Ni Cu Cu Cu Cu Zn Zn Ni Zn Zn Zn, ×36, 20.98, +0.3
Zn Zn Zn Mn Cu Ni Cu Mn Zn Ni Ni Zn Cu Ni Zn Mn Mn Cu, ×36, 20.96, +0.3
Mn Mn Mn Zn Ni Ni Ni Ni Cu Cu Cu Cu Zn Mn Zn Zn Zn Zn, ×36, 20.97, +0.3
Mn Zn Mn Mn Ni Ni Ni Ni Cu Cu Cu Cu Zn Zn Zn Mn Zn Zn, ×36, 20.98, +0.2
Mn Zn Zn Mn Cu Ni Cu Zn Zn Cu Ni Ni Ni Zn Mn Mn Zn Cu, ×36, 20.96, +0.2
Mn Mn Mn Mn Ni Zn Ni Ni Cu Cu Cu Cu Zn Zn Zn Zn Ni Zn, ×36, 20.96, +0.1
Ni Cu Ni Zn Zn Cu Ni Mn Zn Mn Zn Mn Cu Cu Zn Ni Mn Zn, ×36, 20.99, +0.2
Mn Mn Zn Zn Ni Zn Ni Zn Ni Cu Cu Cu Zn Mn Zn Mn Cu Ni, ×36, 20.97, +0.4
Mn Mn Mn Mn Ni Ni Ni Zn Cu Cu Cu Cu Zn Zn Zn Ni Zn Zn, ×36, 20.97, +0.3
Zn Zn Ni Ni Zn Mn Zn Cu Cu Cu Ni Zn Mn Mn Ni Zn Cu Mn, ×36, 20.98, +0.4
Ni Ni Zn Ni Ni Cu Zn Mn Mn Mn Mn Zn Cu Cu Zn Zn Zn Cu, ×36, 20.98, +0.4
Mn Mn Mn Mn Ni Zn Ni Cu Ni Cu Cu Cu Zn Zn Zn Zn Ni Zn, ×36, 20.96, +0.3
Mn Mn Mn Mn Ni Zn Ni Ni Cu Cu Cu Cu Ni Zn Zn Zn Zn Zn, ×36, 20.98, +0.1
Zn Mn Ni Cu Mn Mn Zn Cu Cu Zn Zn Ni Zn Mn Ni Zn Cu Ni, ×36, 21.00, +0.3
Mn Mn Zn Mn Ni Ni Ni Ni Cu Cu Cu Cu Zn Zn Zn Mn Zn Zn, ×36, 20.98, +0.2
Zn Ni Zn Cu Mn Zn Mn Ni Cu Zn Zn Ni Mn Mn Cu Cu Ni Zn, ×36, 20.98, +0.4
Zn Mn Zn Zn Ni Cu Ni Zn Ni Ni Zn Zn Cu Cu Mn Mn Mn Cu, ×36, 20.99, +0.2
Mn Zn Zn Cu Zn Mn Ni Ni Ni Ni Zn Zn Mn Mn Cu Cu Cu Zn, ×36, 20.98, +0.3
Ni Ni Zn Mn Cu Ni Cu Mn Zn Zn Zn Zn Ni Cu Zn Mn Mn Cu, ×36, 20.96, +0.2
Mn Mn Mn Zn Ni Zn Zn Cu Ni Cu Cu Cu Zn Zn Zn Mn Ni Ni, ×36, 20.96, +0.2
Ni Mn Mn Mn Ni Mn Ni Ni Cu Cu Cu Cu Zn Zn Zn Zn Zn Zn, ×36, 21.00, +0.4
Zn Zn Ni Cu Mn Ni Mn Cu Ni Mn Zn Ni Zn Zn Cu Cu Zn Mn, ×36, 20.99, +0.3
Mn Mn Zn Mn Ni Ni Ni Ni Cu Cu Cu Cu Zn Zn Mn Zn Zn Zn, ×36, 20.98, +0.2
Ni Zn Cu Mn Ni Cu Ni Zn Mn Zn Ni Zn Cu Cu Zn Mn Mn Zn, ×36, 20.99, +0.2
Ni Ni Ni Zn Cu Cu Zn Mn Mn Zn Zn Mn Cu Cu Ni Zn Mn Zn, ×36, 20.98, +0.2
Mn Mn Mn Mn Ni Ni Ni Ni Cu Cu Cu Cu Zn Zn Zn Zn Zn Zn, ×36, 20.99, 0.0
Mn Mn Mn Zn Ni Ni Ni Ni Cu Cu Cu Cu Zn Zn Mn Zn Zn Zn, ×36, 20.98, +0.2
Mn Mn Mn Mn Ni Ni Zn Ni Cu Cu Cu Cu Zn Zn Zn Zn Zn Ni, ×36, 20.97, +0.1
Ni Ni Mn Mn Cu Ni Cu Zn Mn Ni Zn Zn Zn Cu Zn Zn Mn Cu, ×36, 20.99, +0.4
Mn Mn Mn Mn Zn Ni Ni Ni Cu Cu Cu Cu Zn Zn Zn Zn Zn Ni, ×36, 20.97, +0.2
Ni Zn Zn Mn Cu Zn Cu Zn Mn Cu Zn Ni Ni Ni Mn Mn Zn Cu, ×36, 20.98, +0.2
Mn Mn Mn Zn Zn Zn Ni Zn Ni Cu Cu Cu Zn Ni Mn Zn Ni Cu, ×36, 20.96, +0.3
Ni Ni Zn Cu Mn Zn Mn Ni Ni Zn Zn Mn Mn Zn Cu Cu Cu Zn, ×36, 20.98, +0.2
Zn Mn Zn Zn Mn Mn Ni Ni Ni Cu Cu Cu Mn Zn Zn Zn Cu Ni, ×36, 20.96, +0.4
Mn Mn Mn Mn Ni Ni Ni Zn Cu Cu Cu Cu Ni Zn Zn Zn Zn Zn, ×36, 20.98, +0.3
Mn Zn Mn Mn Ni Ni Ni Ni Cu Cu Cu Cu Zn Mn Zn Zn Zn Zn, ×36, 20.97, +0.2
Cu Cu Cu Zn Zn Ni Ni Zn Mn Mn Zn Mn Cu Ni Zn Ni Mn Zn, ×36, 20.98, +0.3
Mn Mn Mn Zn Ni Ni Ni Ni Cu Cu Cu Cu Zn Zn Zn Mn Zn Zn, ×36, 20.97, +0.2
Cu Zn Ni Cu Mn Mn Mn Ni Ni Ni Zn Zn Zn Zn Cu Cu Zn Mn, ×36, 20.99, +0.2
Mn Mn Mn Mn Ni Zn Ni Ni Cu Cu Cu Cu Zn Ni Zn Zn Zn Zn, ×36, 20.98, +0.1

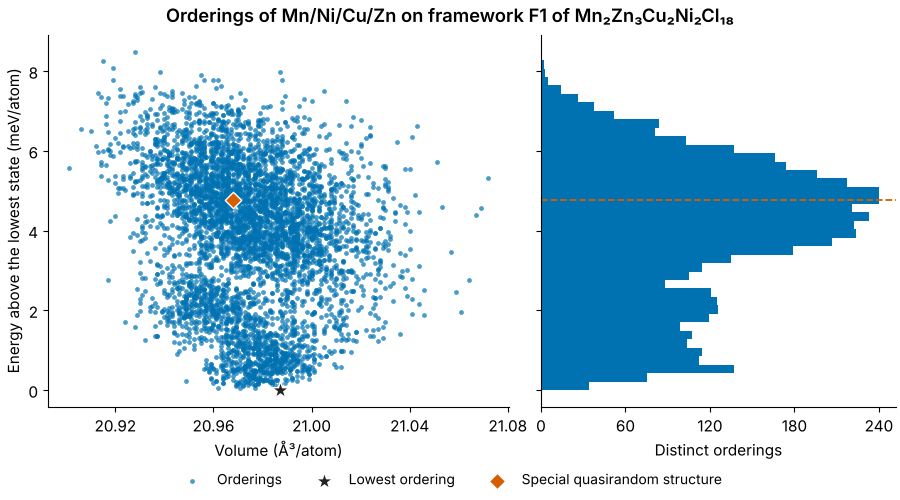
A sample of 4,780 orderings of Mn/Ni/Cu/Zn in the 54-atom cell of framework F1, weighted towards low energies, lies from 0.0 to +8.5 meV/atom once relaxed. The special quasirandom structure lies at +4.8.
